# Optical properties: NaInAgHgO2, polymorph F1 (part 1 of 2)

The nominal charges in NaInAgHgO2 are Na +1, In +1, Ag +1, Hg +1 and O -2.

Values are weighted means over 2 orderings of this polymorph, ordering F1-1 (Cm) (70%) and ordering F1-37 (Cm) (28%), which together stand for 99% of its weight at 300 K. Each one's share includes the orderings that it stands for, which have no DFT of their own.



## Ordering F1-1 (Cm)

### Set-up

The cell has 36 atoms, and these vectors in Å, which fix the axes x, y and z and all fractional coordinates: a₁ = (0.0000, -3.2317, 0.0000); a₂ = (-8.3964, 1.6158, 0.0001); a₃ = (-2.1571, 1.6158, -20.5143). The ground state is that of r²SCAN+rVV10 in VASP, at 600 eV on an 11×4×2 mesh, with 426 valence electrons.

```
       N       E                     dE             d eps       ncg     rms          rms(c)
DAV:   1    -0.700185604763E+03   -0.70019E+03   -0.33977E+01 40976   0.105E+02    0.352E+01
DAV:   2    -0.753866958454E+03   -0.53681E+02   -0.22064E+02 41864   0.158E+02    0.133E+02
DAV:   3    -0.673285145392E+03    0.80582E+02   -0.15980E+02 42536   0.104E+02    0.136E+01
DAV:   4    -0.670956856005E+03    0.23283E+01   -0.17137E+01 43400   0.312E+01    0.814E+00
DAV:   5    -0.670519583667E+03    0.43727E+00   -0.29029E+00 45536   0.126E+01    0.641E+00
DAV:   6    -0.670153332385E+03    0.36625E+00   -0.85968E-01 43384   0.705E+00    0.493E+00
DAV:   7    -0.670004429362E+03    0.14890E+00   -0.38266E-01 45152   0.394E+00    0.414E+00
DAV:   8    -0.669937948034E+03    0.66481E-01   -0.12648E-01 44464   0.255E+00    0.312E+00
DAV:   9    -0.669743059559E+03    0.19489E+00   -0.26698E-01 42768   0.694E+00    0.168E+00
DAV:  10    -0.669768492122E+03   -0.25433E-01   -0.38060E-01 44136   0.313E+00    0.963E-01
DAV:  11    -0.669771870690E+03   -0.33786E-02   -0.49615E-02 45016   0.130E+00    0.600E-01
DAV:  12    -0.669765872737E+03    0.59980E-02   -0.90623E-03 43216   0.107E+00    0.442E-01
DAV:  13    -0.669755342675E+03    0.10530E-01   -0.14069E-02 41912   0.238E+00    0.174E-01
DAV:  14    -0.669755757028E+03   -0.41435E-03   -0.14270E-02 44040   0.856E-01    0.220E-01
DAV:  15    -0.669755884051E+03   -0.12702E-03   -0.38966E-03 38584   0.404E-01    0.254E-01
DAV:  16    -0.669755884798E+03   -0.74782E-06   -0.95573E-04 30248   0.512E-01    0.200E-01
DAV:  17    -0.669756165624E+03   -0.28083E-03   -0.86081E-04 36008   0.442E-01    0.140E-01
DAV:  18    -0.669756171639E+03   -0.60156E-05   -0.77792E-04 32096   0.246E-01    0.134E-01
DAV:  19    -0.669756179451E+03   -0.78116E-05   -0.12672E-04 28216   0.861E-02    0.130E-01
DAV:  20    -0.669756170441E+03    0.90104E-05   -0.12522E-05 16880   0.554E-02
   1 F= -.66975617E+03 E0= -.66974814E+03  d E =-.160586E-01
```

Its density was then held while many empty bands were found on other meshes. ε₂ is the sum of the squared dipoles of all the vertical transitions at each energy, broadened by Gaussians of 0.2 eV, and ε₁ follows from it by the Kramers–Kronig relation. This treats electrons and holes as independent, so it has no excitons, no local fields and no transitions that need a phonon. These are the optical run's main settings.

```
ENCUT = 600
NBANDS = 378
ISMEAR = 0
SIGMA = 0.2
METAGGA = R2SCAN
LUSE_VDW = True
BPARAM = 11.95
CPARAM = 0.0093
ICHARG = 11
LOPTICS = True
OMEGAMAX = 120
NEDOS = 12001
CSHIFT = 0.01
```

### Convergence

Bands cross the Fermi level, so there is no gap, and the free electrons screen light with a plasma energy ωp, which their velocities at the Fermi level set. The run has no spin. Magnetic order or a larger cell, which it doesn't allow, could open a gap. A run is complete up to its top band's lowest level, measured from the Fermi level, and VASP rounds the number of bands up to suit its processors.

On the 5×2×2 mesh VASP gives this tensor of ωp², in eV²:

```
 plasma frequency squared (from intraband transitions)
       8.067       0.000      -0.001
       0.000      18.189      -0.000
      -0.001      -0.000       0.000
```

On the 6×2×2 mesh VASP gives this tensor of ωp², in eV²:

```
 plasma frequency squared (from intraband transitions)
      13.124       0.000      -0.001
       0.000      10.057      -0.000
      -0.001      -0.000       0.000
```

On the 6×3×2 mesh VASP gives this tensor of ωp², in eV²:

```
 plasma frequency squared (from intraband transitions)
       6.278       0.000      -0.001
       0.000       6.056      -0.000
      -0.001      -0.000       0.000
```

| Mesh | Distinct points | Bands | Complete to (eV) | ωp² along x (eV²) | Along y | Along z |
| --- | --- | --- | --- | --- | --- | --- |
| 5×2×2 | 12 | 384 | 23.64 | 8.07 | 18.19 | 0.00 |
| 6×2×2 | 14 | 384 | 23.71 | 13.12 | 10.06 | 0.00 |
| 6×3×2 | 20 | 384 | 23.57 | 6.28 | 6.06 | 0.00 |

A metal's sums are rough, so the meshes are averaged. The free electrons add −ωp² / (ω (ω + iγ)) to the tensor, with an assumed damping γ of 0.1 eV. VASP's mean ωp² is 6.863 eV², whose root is 2.62 eV. That is rough, and its filling is smeared by 0.2 eV. The calculation of the carriers, which interpolates the bands to a far denser mesh, gave principal plasma energies of 0.033, 2.964 and 3.207 eV. Those are used from here on, along their own axes: 0.033 eV along (0.00, 0.00, 1.00), 2.964 eV along (0.99, 0.10, 0.00) and 3.207 eV along (-0.10, 0.99, 0.00).

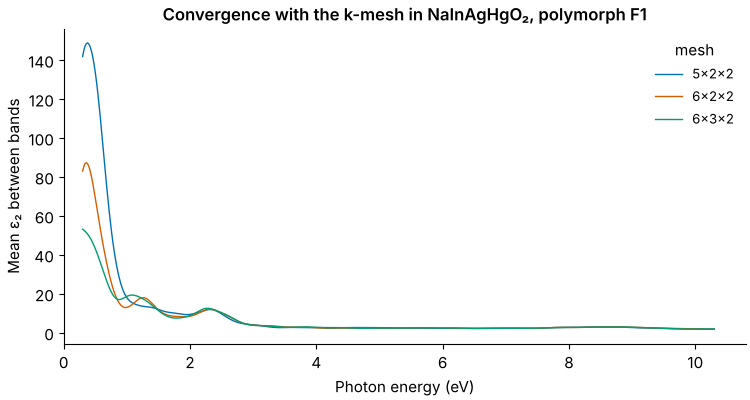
Ordering F1-1 (Cm). The mean ε₂ of transitions between bands on each k-mesh, as calculated, with no shift and no further smoothing.

### The spectrum

 These are rows of VASP's imaginary part, every 0.1 eV and then every 0.5, on the 6×3×2 mesh, which has only the transitions between bands.

```
  frequency dependent IMAGINARY DIELECTRIC FUNCTION (independent particle, no local field effects) density-density
     E(ev)      X         Y         Z
    0.100000  109.853670    3.354523    0.135232
    0.200000  149.654930    8.572678    0.397967
    0.300000  141.271487   17.405025    0.883963
    0.400000  118.230393   29.436508    1.466420
    0.500000   87.766573   40.141692    1.813499
    0.600000   58.380269   42.465549    1.863970
    0.700000   38.714860   34.119277    1.960132
    0.800000   29.983419   23.088984    2.430513
    0.900000   29.704228   18.416213    3.195229
    1.000000   32.404359   19.822265    3.743870
    1.100000   31.146742   22.838216    3.982623
    1.200000   25.344205   25.126234    4.449313
    1.300000   19.630168   24.512435    5.352577
    1.400000   16.038981   19.880611    6.330199
    1.500000   13.477941   13.799194    6.841507
    1.600000   10.968785    9.558184    6.790767
    1.700000    8.340962    8.149181    6.909062
    1.800000    6.107114    8.389492    7.994387
    1.900000    4.947366    8.242369   10.425478
    2.000000    4.634962    6.883367   14.838992
    2.100000    4.501612    5.358405   21.334745
    2.200000    4.360703    4.555185   27.315188
    2.300000    4.172306    4.081656   29.267042
    2.400000    3.934047    3.507715   27.286882
    2.500000    3.811557    3.100942   23.899659
    2.600000    3.693078    3.015112   19.827444
    2.700000    3.277962    2.949829   15.078468
    2.800000    2.662801    2.738529   10.863289
    2.900000    2.220158    2.502880    8.199737
    3.000000    2.071264    2.389758    6.955505
    3.100000    2.042186    2.433612    6.434824
    3.200000    1.982574    2.526677    6.041782
    3.300000    1.915425    2.553106    5.467171
    3.400000    1.925467    2.523980    4.675028
    3.500000    2.051348    2.542253    3.899810
    3.600000    2.242284    2.652855    3.482442
    3.700000    2.355999    2.764344    3.558240
    3.800000    2.295195    2.764798    3.885732
    3.900000    2.143413    2.651025    3.984638
    4.000000    2.056038    2.499847    3.613756
    4.100000    2.075622    2.377220    3.114200
    4.200000    2.152830    2.311669    2.895566
    4.300000    2.257640    2.319195    2.882113
    4.400000    2.363184    2.358947    2.837249
    4.500000    2.404057    2.323779    2.708947
    4.600000    2.356594    2.188622    2.544336
    4.700000    2.299961    2.088370    2.424604
    4.800000    2.327608    2.128705    2.389133
    4.900000    2.420010    2.231231    2.372805
    5.000000    2.466462    2.297839    2.308288
    5.100000    2.435718    2.345670    2.211618
    5.200000    2.409608    2.394026    2.162561
    5.300000    2.428310    2.419137    2.226983
    5.400000    2.456333    2.428488    2.381570
    5.500000    2.459357    2.414739    2.539730
    5.600000    2.424223    2.337622    2.605898
    5.700000    2.376871    2.236174    2.524153
    5.800000    2.359171    2.200065    2.360893
    5.900000    2.372572    2.252071    2.257290
    6.000000    2.397300    2.354391    2.268246
    6.100000    2.401522    2.450357    2.329698
    6.200000    2.347660    2.483478    2.361815
    6.300000    2.253320    2.431723    2.345155
    6.400000    2.178564    2.327318    2.303344
    6.500000    2.141820    2.238756    2.262712
    6.600000    2.117767    2.201047    2.236982
    6.700000    2.123239    2.197328    2.232333
    6.800000    2.194293    2.228437    2.249320
    6.900000    2.268605    2.300695    2.259982
    7.000000    2.257205    2.374773    2.233070
    7.100000    2.201054    2.413896    2.187928
    7.200000    2.192425    2.429824    2.154796
    7.300000    2.244265    2.443456    2.130493
    7.400000    2.349132    2.444642    2.103007
    7.500000    2.529596    2.440132    2.073542
    7.600000    2.774271    2.496641    2.061543
    7.700000    3.011939    2.644463    2.072960
    7.800000    3.166643    2.812463    2.077747
    7.900000    3.197647    2.922400    2.059511
    8.000000    3.111874    2.971609    2.055085
    8.100000    2.989552    3.016578    2.108649
    8.200000    2.933011    3.099815    2.212480
    8.300000    2.949811    3.182611    2.324011
    8.400000    2.983346    3.197244    2.400449
    8.500000    3.039295    3.172410    2.416380
    8.600000    3.164932    3.171294    2.387897
    8.700000    3.344096    3.149889    2.360085
    8.800000    3.481322    3.044284    2.359990
    8.900000    3.486071    2.900434    2.368021
    9.000000    3.339983    2.796990    2.351440
    9.100000    3.075066    2.730581    2.313946
    9.200000    2.775951    2.659395    2.283580
    9.300000    2.549995    2.592224    2.248412
    9.400000    2.416054    2.551997    2.155279
    9.500000    2.309647    2.510631    1.996226
    9.600000    2.186052    2.420575    1.831860
    9.700000    2.066129    2.263634    1.720704
    9.800000    2.001386    2.071314    1.676978
    9.900000    2.003184    1.909570    1.689586
   10.000000    2.014258    1.809863    1.735424
   10.100000    1.980095    1.757216    1.796022
   10.200000    1.933121    1.746491    1.901885
   10.300000    1.938329    1.795005    2.080767
   10.500000    2.045791    2.025152    2.302579
   11.000000    1.660625    1.638670    2.106124
   11.500000    1.617632    1.551245    1.873107
   12.000000    1.567188    1.419754    1.988305
   12.500000    1.634990    1.714912    2.049166
   13.000000    1.918674    2.031078    1.800337
   13.500000    2.095218    2.034773    1.801503
   14.000000    2.317221    2.269296    1.854129
   14.500000    1.990932    2.020226    2.612825
   15.000000    1.706658    1.771707    1.703508
   15.500000    1.384151    1.317179    1.295075
   16.000000    1.246232    1.175815    1.112504
   16.500000    1.066253    1.071258    1.015240
   17.000000    0.995124    0.972827    1.015035
   17.500000    0.943639    0.949438    1.019774
   18.000000    0.969683    0.995702    1.055479
   18.500000    0.982188    0.939609    1.041049
   19.000000    0.924553    0.891775    1.013369
   19.500000    0.941109    0.878160    0.993424
   20.000000    0.894426    0.874487    1.047287
   20.500000    0.895236    0.952924    1.044433
   21.000000    0.915254    1.001551    1.021157
   21.500000    0.897709    0.937112    1.012735
   22.000000    0.858980    0.859563    0.900684
   22.500000    0.847426    0.838360    0.859743
   23.000000    0.856362    0.879236    0.844937
   23.500000    0.774295    0.791510    0.818227
```

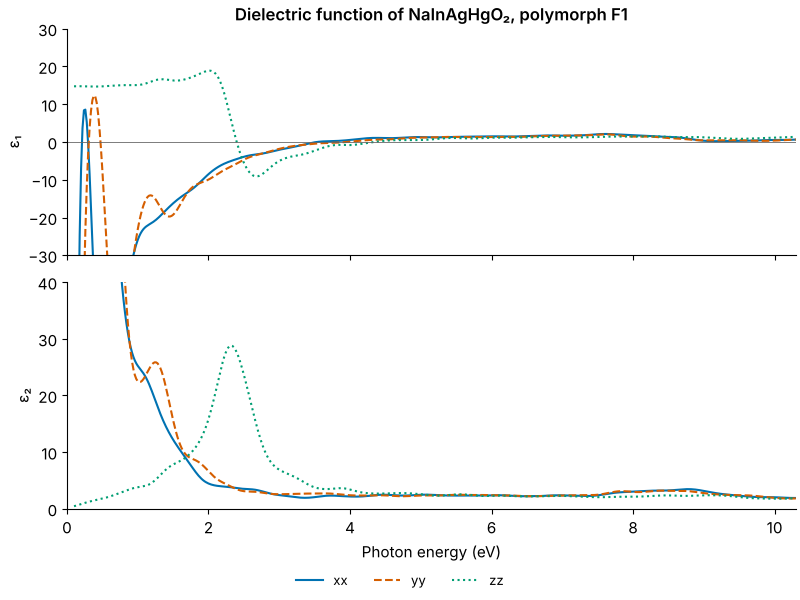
Ordering F1-1 (Cm). The real (top) and imaginary (bottom) diagonal parts of the dielectric tensor from independent transitions in r²SCAN+rVV10, with the free electrons' term. It is drawn from 0.1 eV, with the scales cut.

The table gives the tensor that results, in the axes above, each value as a mean over 0.02 eV. The complex index is n + ik = √ε, the absorption coefficient is α = 4πk/λ, and the reflectance face on is |(√ε − 1)/(√ε + 1)|². In the table n, k and α are those of the mean of the tensor's diagonal, and R is the mean over its three principal polarisations.

| Energy (eV) | ε₁ xx | ε₁ yy | ε₁ zz | ε₂ xx | ε₂ yy | ε₂ zz | n | k | α (1/µm) | R (%) |
| --- | --- | --- | --- | --- | --- | --- | --- | --- | --- | --- |
| 0.2 | -6.83 | -84.80 | 14.75 | 244.20 | 165.41 | 0.82 | 7.535 | 9.078 | 18.40 | 68.0 |
| 0.3 | -0.68 | -2.87 | 14.70 | 218.50 | 121.94 | 1.20 | 7.670 | 7.424 | 22.57 | 64.9 |
| 0.4 | -45.01 | 12.06 | 14.66 | 185.48 | 124.26 | 1.51 | 6.994 | 7.417 | 30.07 | 65.0 |
| 0.5 | -72.55 | -7.37 | 14.71 | 130.32 | 128.89 | 1.79 | 5.828 | 7.464 | 37.82 | 66.0 |
| 0.6 | -70.83 | -39.31 | 14.84 | 81.83 | 112.16 | 2.14 | 4.523 | 7.227 | 43.95 | 67.0 |
| 0.7 | -57.30 | -55.91 | 14.96 | 52.62 | 76.91 | 2.57 | 3.326 | 6.619 | 46.96 | 67.7 |
| 0.8 | -44.12 | -50.63 | 15.03 | 36.81 | 44.99 | 3.04 | 2.473 | 5.717 | 46.36 | 67.8 |
| 0.9 | -33.32 | -36.03 | 15.05 | 28.52 | 27.75 | 3.49 | 2.099 | 4.744 | 43.28 | 66.6 |
| 1.0 | -25.96 | -23.19 | 15.07 | 25.24 | 22.51 | 3.79 | 2.149 | 3.997 | 40.51 | 63.8 |
| 1.1 | -22.69 | -15.85 | 15.40 | 23.51 | 23.26 | 4.00 | 2.333 | 3.627 | 40.44 | 61.2 |
| 1.2 | -21.40 | -14.21 | 16.06 | 20.76 | 25.44 | 4.58 | 2.410 | 3.511 | 42.70 | 61.0 |
| 1.3 | -19.92 | -16.66 | 16.55 | 17.38 | 25.33 | 5.69 | 2.322 | 3.474 | 45.77 | 62.1 |
| 1.4 | -18.04 | -19.38 | 16.53 | 14.47 | 21.36 | 6.93 | 2.109 | 3.378 | 47.94 | 63.4 |
| 1.5 | -16.25 | -19.28 | 16.28 | 12.20 | 15.64 | 7.80 | 1.882 | 3.156 | 47.98 | 64.3 |
| 1.6 | -14.72 | -16.58 | 16.31 | 10.31 | 11.28 | 8.43 | 1.759 | 2.845 | 46.13 | 64.6 |
| 1.7 | -13.42 | -13.51 | 16.75 | 8.56 | 9.32 | 9.26 | 1.771 | 2.555 | 44.02 | 64.4 |
| 1.8 | -12.04 | -11.61 | 17.43 | 6.79 | 8.66 | 10.55 | 1.849 | 2.343 | 42.75 | 64.2 |
| 1.9 | -10.31 | -10.74 | 18.25 | 5.30 | 7.88 | 12.56 | 1.962 | 2.187 | 42.11 | 64.7 |
| 2.0 | -8.53 | -9.96 | 18.86 | 4.45 | 6.63 | 15.81 | 2.132 | 2.102 | 42.61 | 65.1 |
| 2.1 | -7.06 | -8.83 | 18.08 | 4.09 | 5.43 | 20.60 | 2.324 | 2.161 | 45.99 | 65.0 |
| 2.2 | -5.96 | -7.66 | 14.24 | 3.94 | 4.64 | 25.84 | 2.417 | 2.373 | 52.92 | 64.5 |
| 2.3 | -5.16 | -6.68 | 7.30 | 3.82 | 4.02 | 28.71 | 2.320 | 2.626 | 61.21 | 64.0 |
| 2.4 | -4.51 | -5.71 | -0.08 | 3.64 | 3.44 | 27.58 | 2.076 | 2.783 | 67.69 | 63.4 |
| 2.5 | -3.92 | -4.70 | -5.49 | 3.51 | 3.10 | 23.66 | 1.793 | 2.814 | 71.29 | 61.8 |
| 2.6 | -3.50 | -3.89 | -8.45 | 3.44 | 3.03 | 18.65 | 1.520 | 2.755 | 72.60 | 59.8 |
| 2.7 | -3.23 | -3.36 | -9.06 | 3.26 | 2.95 | 13.74 | 1.271 | 2.615 | 71.55 | 58.5 |
| 2.8 | -2.94 | -2.87 | -7.95 | 2.93 | 2.76 | 10.05 | 1.091 | 2.404 | 68.21 | 56.9 |
| 2.9 | -2.52 | -2.33 | -6.32 | 2.61 | 2.60 | 7.94 | 1.007 | 2.177 | 63.98 | 53.6 |
| 3.0 | -2.07 | -1.82 | -5.03 | 2.40 | 2.56 | 6.89 | 0.992 | 1.990 | 60.50 | 49.2 |
| 3.1 | -1.69 | -1.41 | -4.22 | 2.25 | 2.58 | 6.27 | 0.999 | 1.853 | 58.23 | 45.2 |
| 3.2 | -1.32 | -1.09 | -3.76 | 2.09 | 2.63 | 5.72 | 0.996 | 1.746 | 56.62 | 41.8 |
| 3.3 | -0.90 | -0.85 | -3.42 | 1.95 | 2.67 | 5.06 | 0.983 | 1.640 | 54.86 | 38.5 |
| 3.4 | -0.46 | -0.65 | -2.96 | 1.94 | 2.67 | 4.33 | 0.980 | 1.521 | 52.41 | 34.8 |
| 3.5 | -0.09 | -0.46 | -2.30 | 2.05 | 2.68 | 3.77 | 1.009 | 1.404 | 49.80 | 31.2 |
| 3.6 | 0.12 | -0.33 | -1.63 | 2.21 | 2.70 | 3.51 | 1.063 | 1.320 | 48.17 | 28.3 |
| 3.7 | 0.20 | -0.25 | -1.10 | 2.31 | 2.69 | 3.48 | 1.111 | 1.272 | 47.70 | 26.4 |
| 3.8 | 0.26 | -0.19 | -0.80 | 2.29 | 2.60 | 3.58 | 1.138 | 1.242 | 47.82 | 25.1 |
| 3.9 | 0.37 | -0.08 | -0.78 | 2.22 | 2.48 | 3.61 | 1.143 | 1.212 | 47.91 | 24.0 |
| 4.0 | 0.53 | 0.10 | -0.82 | 2.16 | 2.38 | 3.39 | 1.135 | 1.163 | 47.16 | 22.8 |
| 4.1 | 0.73 | 0.28 | -0.67 | 2.14 | 2.33 | 3.05 | 1.144 | 1.095 | 45.50 | 21.1 |
| 4.2 | 0.92 | 0.43 | -0.38 | 2.19 | 2.33 | 2.81 | 1.181 | 1.035 | 44.04 | 19.3 |
| 4.3 | 1.06 | 0.56 | -0.09 | 2.32 | 2.34 | 2.71 | 1.228 | 1.000 | 43.60 | 18.1 |
| 4.4 | 1.07 | 0.64 | 0.15 | 2.44 | 2.37 | 2.67 | 1.263 | 0.988 | 44.07 | 17.5 |
| 4.5 | 1.02 | 0.67 | 0.33 | 2.47 | 2.35 | 2.69 | 1.279 | 0.980 | 44.68 | 17.0 |
| 4.6 | 1.01 | 0.73 | 0.45 | 2.41 | 2.28 | 2.74 | 1.287 | 0.961 | 44.81 | 16.4 |
| 4.7 | 1.09 | 0.87 | 0.49 | 2.34 | 2.21 | 2.77 | 1.302 | 0.937 | 44.65 | 15.8 |
| 4.8 | 1.20 | 1.02 | 0.49 | 2.33 | 2.22 | 2.75 | 1.323 | 0.920 | 44.75 | 15.4 |
| 4.9 | 1.29 | 1.12 | 0.49 | 2.40 | 2.28 | 2.67 | 1.341 | 0.913 | 45.36 | 15.3 |
| 5.0 | 1.29 | 1.16 | 0.52 | 2.47 | 2.34 | 2.55 | 1.348 | 0.911 | 46.15 | 15.3 |
| 5.1 | 1.24 | 1.18 | 0.60 | 2.48 | 2.35 | 2.42 | 1.346 | 0.897 | 46.39 | 14.9 |
| 5.2 | 1.21 | 1.23 | 0.76 | 2.43 | 2.34 | 2.32 | 1.353 | 0.873 | 46.03 | 14.2 |
| 5.3 | 1.24 | 1.30 | 0.94 | 2.37 | 2.36 | 2.32 | 1.374 | 0.855 | 45.92 | 13.7 |
| 5.4 | 1.29 | 1.33 | 1.05 | 2.33 | 2.42 | 2.42 | 1.398 | 0.854 | 46.74 | 13.7 |
| 5.5 | 1.35 | 1.31 | 1.04 | 2.32 | 2.46 | 2.52 | 1.407 | 0.864 | 48.18 | 14.0 |
| 5.6 | 1.38 | 1.28 | 0.96 | 2.32 | 2.45 | 2.53 | 1.401 | 0.868 | 49.28 | 14.1 |
| 5.7 | 1.41 | 1.30 | 0.90 | 2.32 | 2.42 | 2.43 | 1.393 | 0.858 | 49.57 | 13.9 |
| 5.8 | 1.45 | 1.32 | 0.94 | 2.32 | 2.43 | 2.30 | 1.395 | 0.843 | 49.54 | 13.5 |
| 5.9 | 1.48 | 1.30 | 1.06 | 2.33 | 2.42 | 2.25 | 1.403 | 0.831 | 49.70 | 13.3 |
| 6.0 | 1.50 | 1.30 | 1.14 | 2.36 | 2.38 | 2.28 | 1.413 | 0.828 | 50.33 | 13.2 |
| 6.1 | 1.47 | 1.33 | 1.14 | 2.38 | 2.36 | 2.32 | 1.416 | 0.831 | 51.36 | 13.3 |
| 6.2 | 1.43 | 1.34 | 1.12 | 2.35 | 2.35 | 2.30 | 1.408 | 0.829 | 52.06 | 13.2 |
| 6.3 | 1.43 | 1.34 | 1.13 | 2.27 | 2.33 | 2.24 | 1.400 | 0.813 | 51.92 | 12.8 |
| 6.4 | 1.50 | 1.35 | 1.17 | 2.22 | 2.27 | 2.19 | 1.404 | 0.792 | 51.40 | 12.4 |
| 6.5 | 1.57 | 1.42 | 1.23 | 2.21 | 2.22 | 2.18 | 1.418 | 0.777 | 51.20 | 12.1 |
| 6.6 | 1.63 | 1.50 | 1.27 | 2.22 | 2.21 | 2.19 | 1.434 | 0.769 | 51.43 | 12.0 |
| 6.7 | 1.69 | 1.57 | 1.30 | 2.25 | 2.23 | 2.20 | 1.451 | 0.767 | 52.07 | 12.1 |
| 6.8 | 1.72 | 1.61 | 1.32 | 2.31 | 2.27 | 2.23 | 1.467 | 0.774 | 53.33 | 12.3 |
| 6.9 | 1.70 | 1.64 | 1.30 | 2.37 | 2.30 | 2.26 | 1.471 | 0.786 | 54.94 | 12.5 |
| 7.0 | 1.66 | 1.65 | 1.26 | 2.36 | 2.33 | 2.26 | 1.466 | 0.790 | 56.07 | 12.6 |
| 7.1 | 1.67 | 1.67 | 1.23 | 2.31 | 2.35 | 2.23 | 1.462 | 0.785 | 56.50 | 12.5 |
| 7.2 | 1.71 | 1.70 | 1.22 | 2.28 | 2.36 | 2.18 | 1.464 | 0.776 | 56.66 | 12.4 |
| 7.3 | 1.78 | 1.74 | 1.23 | 2.26 | 2.38 | 2.12 | 1.471 | 0.765 | 56.57 | 12.2 |
| 7.4 | 1.90 | 1.81 | 1.26 | 2.26 | 2.39 | 2.07 | 1.491 | 0.751 | 56.35 | 12.0 |
| 7.5 | 2.05 | 1.92 | 1.32 | 2.36 | 2.47 | 2.04 | 1.525 | 0.750 | 57.04 | 12.2 |
| 7.6 | 2.12 | 2.00 | 1.39 | 2.56 | 2.65 | 2.04 | 1.561 | 0.774 | 59.65 | 12.8 |
| 7.7 | 2.08 | 1.96 | 1.42 | 2.75 | 2.91 | 2.08 | 1.577 | 0.818 | 63.81 | 13.7 |
| 7.8 | 1.97 | 1.75 | 1.43 | 2.88 | 3.08 | 2.11 | 1.567 | 0.859 | 67.88 | 14.4 |
| 7.9 | 1.87 | 1.52 | 1.43 | 2.96 | 3.08 | 2.11 | 1.544 | 0.880 | 70.43 | 14.7 |
| 8.0 | 1.79 | 1.42 | 1.46 | 3.01 | 2.97 | 2.12 | 1.529 | 0.883 | 71.61 | 14.7 |
| 8.1 | 1.72 | 1.45 | 1.50 | 3.08 | 2.94 | 2.15 | 1.531 | 0.888 | 72.93 | 14.8 |
| 8.2 | 1.63 | 1.46 | 1.52 | 3.15 | 3.03 | 2.20 | 1.536 | 0.909 | 75.53 | 15.3 |
| 8.3 | 1.51 | 1.36 | 1.50 | 3.20 | 3.15 | 2.28 | 1.530 | 0.940 | 79.05 | 15.9 |
| 8.4 | 1.41 | 1.18 | 1.43 | 3.21 | 3.19 | 2.34 | 1.508 | 0.966 | 82.24 | 16.4 |
| 8.5 | 1.34 | 1.04 | 1.35 | 3.23 | 3.16 | 2.35 | 1.485 | 0.981 | 84.53 | 16.7 |
| 8.6 | 1.26 | 0.94 | 1.29 | 3.32 | 3.13 | 2.31 | 1.468 | 0.995 | 86.77 | 17.0 |
| 8.7 | 1.09 | 0.81 | 1.28 | 3.43 | 3.14 | 2.27 | 1.447 | 1.018 | 89.76 | 17.5 |
| 8.8 | 0.82 | 0.62 | 1.30 | 3.46 | 3.08 | 2.27 | 1.412 | 1.040 | 92.80 | 18.1 |
| 8.9 | 0.53 | 0.47 | 1.29 | 3.35 | 2.92 | 2.32 | 1.366 | 1.049 | 94.63 | 18.5 |
| 9.0 | 0.33 | 0.43 | 1.23 | 3.14 | 2.75 | 2.37 | 1.322 | 1.042 | 95.04 | 18.6 |
| 9.1 | 0.22 | 0.43 | 1.14 | 2.91 | 2.62 | 2.38 | 1.285 | 1.026 | 94.67 | 18.3 |
| 9.2 | 0.21 | 0.44 | 1.04 | 2.70 | 2.53 | 2.36 | 1.256 | 1.007 | 93.91 | 17.9 |
| 9.3 | 0.23 | 0.46 | 0.94 | 2.54 | 2.46 | 2.31 | 1.232 | 0.988 | 93.12 | 17.5 |
| 9.4 | 0.25 | 0.47 | 0.86 | 2.41 | 2.42 | 2.20 | 1.210 | 0.969 | 92.29 | 17.0 |
| 9.5 | 0.28 | 0.46 | 0.83 | 2.30 | 2.40 | 2.06 | 1.190 | 0.946 | 91.12 | 16.5 |
| 9.6 | 0.32 | 0.41 | 0.86 | 2.19 | 2.37 | 1.94 | 1.174 | 0.921 | 89.63 | 15.9 |
| 9.7 | 0.38 | 0.34 | 0.94 | 2.09 | 2.29 | 1.85 | 1.163 | 0.894 | 87.93 | 15.3 |
| 9.8 | 0.46 | 0.30 | 1.01 | 2.05 | 2.17 | 1.81 | 1.159 | 0.867 | 86.16 | 14.6 |
| 9.9 | 0.51 | 0.31 | 1.07 | 2.04 | 2.04 | 1.79 | 1.159 | 0.843 | 84.64 | 14.1 |
| 10.0 | 0.52 | 0.36 | 1.14 | 2.03 | 1.92 | 1.77 | 1.161 | 0.821 | 83.24 | 13.5 |
| 10.1 | 0.52 | 0.45 | 1.21 | 1.97 | 1.84 | 1.77 | 1.167 | 0.797 | 81.62 | 12.9 |
| 10.2 | 0.56 | 0.55 | 1.29 | 1.91 | 1.80 | 1.81 | 1.185 | 0.777 | 80.28 | 12.3 |
| 10.5 | 0.67 | 0.66 | 1.32 | 1.96 | 1.95 | 2.06 | 1.237 | 0.804 | 85.60 | 12.8 |
| 11.0 | 0.56 | 0.56 | 1.03 | 1.72 | 1.62 | 2.08 | 1.153 | 0.783 | 87.28 | 12.3 |
| 11.5 | 0.79 | 0.80 | 1.09 | 1.66 | 1.49 | 1.94 | 1.185 | 0.715 | 83.37 | 10.4 |
| 12.0 | 0.85 | 1.10 | 1.08 | 1.54 | 1.63 | 2.09 | 1.231 | 0.713 | 86.73 | 10.3 |
| 12.5 | 1.01 | 0.96 | 0.71 | 1.65 | 1.71 | 2.03 | 1.204 | 0.746 | 94.54 | 11.1 |
| 13.0 | 1.10 | 1.05 | 0.73 | 1.89 | 1.94 | 1.82 | 1.239 | 0.760 | 100.08 | 11.4 |
| 13.5 | 0.91 | 0.90 | 0.76 | 2.05 | 2.05 | 1.75 | 1.223 | 0.797 | 109.12 | 12.3 |
| 14.0 | 0.68 | 0.59 | 0.93 | 2.39 | 2.33 | 1.82 | 1.232 | 0.885 | 125.51 | 14.5 |
| 14.5 | 0.09 | 0.24 | 0.69 | 2.07 | 1.87 | 2.60 | 1.128 | 0.966 | 141.95 | 17.7 |
| 15.0 | -0.03 | 0.10 | -0.22 | 1.64 | 1.84 | 1.75 | 0.921 | 0.948 | 144.17 | 19.9 |
| 15.5 | 0.05 | -0.04 | 0.01 | 1.40 | 1.36 | 1.31 | 0.826 | 0.822 | 129.15 | 17.6 |
| 16.0 | 0.13 | 0.13 | 0.19 | 1.24 | 1.18 | 1.12 | 0.817 | 0.721 | 116.89 | 14.5 |
| 16.5 | 0.16 | 0.22 | 0.36 | 1.08 | 1.07 | 1.02 | 0.815 | 0.646 | 108.11 | 12.2 |
| 17.0 | 0.27 | 0.29 | 0.44 | 0.96 | 0.97 | 0.99 | 0.827 | 0.590 | 101.63 | 10.3 |
| 17.5 | 0.44 | 0.44 | 0.58 | 0.91 | 0.94 | 1.00 | 0.880 | 0.538 | 95.47 | 8.0 |
| 18.0 | 0.50 | 0.46 | 0.56 | 1.01 | 1.01 | 1.06 | 0.908 | 0.565 | 103.06 | 8.3 |
| 18.5 | 0.46 | 0.43 | 0.51 | 0.98 | 0.93 | 1.08 | 0.885 | 0.563 | 105.65 | 8.6 |
| 19.0 | 0.44 | 0.46 | 0.50 | 0.93 | 0.89 | 1.01 | 0.872 | 0.541 | 104.21 | 8.2 |
| 19.5 | 0.44 | 0.50 | 0.56 | 0.94 | 0.88 | 0.99 | 0.883 | 0.529 | 104.59 | 7.7 |
| 20.0 | 0.49 | 0.56 | 0.57 | 0.90 | 0.87 | 1.03 | 0.898 | 0.519 | 105.21 | 7.3 |
| 20.5 | 0.51 | 0.62 | 0.53 | 0.88 | 0.96 | 1.04 | 0.912 | 0.527 | 109.41 | 7.3 |
| 21.0 | 0.49 | 0.51 | 0.49 | 0.91 | 1.00 | 1.02 | 0.891 | 0.546 | 116.22 | 8.0 |
| 21.5 | 0.48 | 0.47 | 0.41 | 0.90 | 0.94 | 1.01 | 0.867 | 0.547 | 119.16 | 8.4 |
| 22.0 | 0.44 | 0.41 | 0.36 | 0.86 | 0.86 | 0.92 | 0.830 | 0.532 | 118.54 | 8.6 |
| 22.5 | 0.43 | 0.46 | 0.39 | 0.87 | 0.85 | 0.87 | 0.833 | 0.517 | 117.80 | 8.1 |
| 23.0 | 0.40 | 0.41 | 0.38 | 0.83 | 0.88 | 0.83 | 0.817 | 0.518 | 120.81 | 8.5 |
| 23.5 | 0.38 | 0.38 | 0.36 | 0.78 | 0.78 | 0.80 | 0.788 | 0.499 | 118.87 | 8.5 |

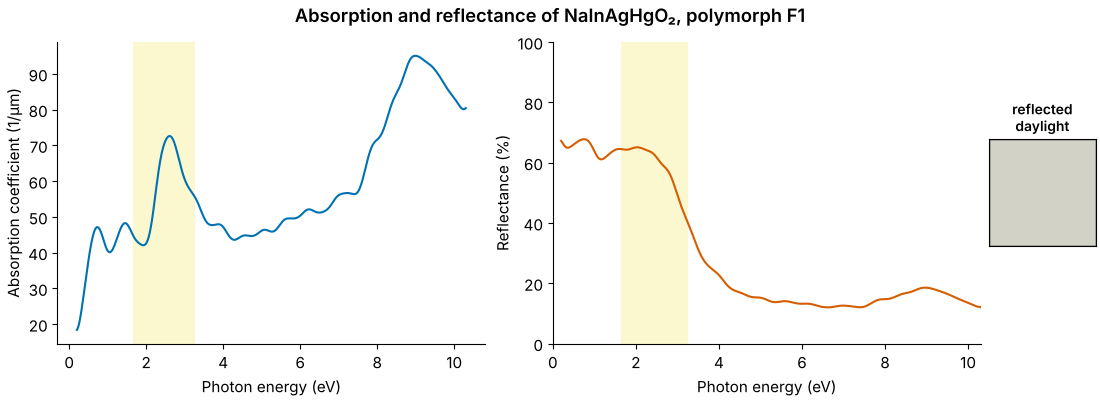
Ordering F1-1 (Cm). The absorption coefficient of the mean permittivity (left), and the reflectance face on as a mean over polarisations, smoothed by 0.05 eV (middle). Yellow marks the visible range. The square is the colour of reflected daylight.

Reflected daylight has the CIELAB coordinates L* 84, a* -2, b* 6, which is pale yellow.

These are the most prominent peaks of the mean ε₂ between bands below 10 eV, after smoothing by 0.1 eV.

| Energy (eV) | ε₂ |
| --- | --- |
| 2.30 | 11.55 |
| 8.68 | 2.93 |

### Energy loss and films

A fast electron loses energy in proportion to −Im(1/ε), which peaks at a plasmon, where ε₁ passes through zero. A peak at which ε₁ stays far from zero comes from transitions between bands, and the main plasmon can lie above the range shown. Local fields, which are left out, move such peaks. The curve is highest near the end of its range, and isn't reliable there, since local fields can damp such a rise strongly and the calculated bands are running out.

A free-standing film of thickness d passes the share |(1 − r²) e^(iδ) / (1 − r² e^(2iδ))|² of the light, with r = (√ε − 1)/(√ε + 1) and δ = 2π √ε d/λ. The table gives it in %, for the mean permittivity.

| Wavelength (nm) | 5 nm | 20 nm | 50 nm |
| --- | --- | --- | --- |
| 193 | 71.8 | 33.3 | 7.9 |
| 248 | 74.9 | 37.3 | 10.6 |
| 355 | 78.3 | 39.9 | 10.4 |
| 405 | 74.8 | 32.6 | 6.4 |
| 486 | 57.8 | 16.3 | 2.0 |
| 589 | 62.0 | 22.9 | 5.9 |
| 656 | 68.7 | 29.2 | 8.3 |
| 1064 | 63.4 | 23.0 | 5.7 |
| 1550 | 57.6 | 16.2 | 3.0 |
| 2500 | 41.2 | 9.3 | 1.9 |

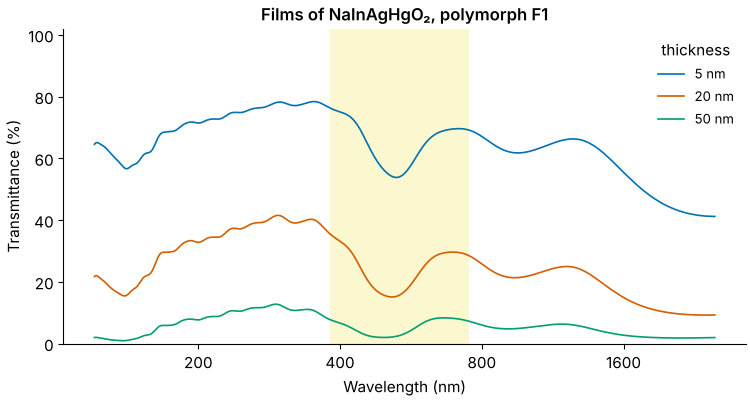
Ordering F1-1 (Cm). The transmittance of free-standing films of fine grains. Yellow marks the visible range.

### Error bars

Each value was found again on each mesh alone. Its error bar is their standard deviation. The meshes are close to each other, and all have the same count along a₃, so that covers only part of the sampling's error, and not the smearing, the functional or the assumed damping. Every mesh has the carriers' plasma energies, whose own error is left out.

|  | Value | 5×2×2 | 6×2×2 | 6×3×2 | ± |
| --- | --- | --- | --- | --- | --- |
| Plasma edge along x, where ε₁ first rises through zero (eV) | 0.21 | 0.18 | 0.18 | 3.45 | 1.89 |
| Plasma edge along y, where ε₁ first rises through zero (eV) | 0.31 | 0.17 | 0.39 | 3.10 | 1.63 |
| Reflectance at 193 nm (%) | 12.3 | 12.6 | 12.2 | 12.4 | 0.2 |
| Reflectance at 450 nm (%) | 57.8 | 63.5 | 52.8 | 52.7 | 6.2 |
| Reflectance at 589 nm (%) | 65.0 | 69.1 | 63.7 | 59.9 | 4.6 |
| Reflectance at 1550 nm (%) | 67.8 | 70.8 | 66.8 | 60.0 | 5.4 |

## Ordering F1-37 (Cm)

### Set-up

The cell has 36 atoms, and these vectors in Å, which fix the axes x, y and z and all fractional coordinates: a₁ = (0.0000, -3.2193, 0.0000); a₂ = (-8.4556, 1.6096, -0.0049); a₃ = (-2.0077, 1.6096, -20.3963). The ground state is that of r²SCAN+rVV10 in VASP, at 600 eV on an 11×4×2 mesh, with 426 valence electrons.

```
       N       E                     dE             d eps       ncg     rms          rms(c)
DAV:   1     0.138118072610E+05    0.13812E+05   -0.17902E+05 42416   0.704E+03
DAV:   2     0.495851816543E+04   -0.88533E+04   -0.83047E+04 35176   0.247E+03
DAV:   3     0.102087552167E+04   -0.39376E+04   -0.36982E+04 36464   0.109E+03
DAV:   4    -0.201464053373E+03   -0.12223E+04   -0.11233E+04 39600   0.658E+02
DAV:   5    -0.614900620540E+03   -0.41344E+03   -0.38458E+03 41008   0.530E+02
DAV:   6    -0.819293376439E+03   -0.20439E+03   -0.19777E+03 44024   0.338E+02    0.119E+02
DAV:   7    -0.678515803849E+03    0.14078E+03   -0.42479E+02 44920   0.136E+02    0.801E+01
DAV:   8    -0.671942232933E+03    0.65736E+01   -0.11801E+02 45488   0.894E+01    0.729E+01
DAV:   9    -0.674076982968E+03   -0.21348E+01   -0.37088E+01 45296   0.353E+01    0.669E+01
DAV:  10    -0.674343257953E+03   -0.26627E+00   -0.85394E+00 45616   0.238E+01    0.649E+01
DAV:  11    -0.676157109095E+03   -0.18139E+01   -0.24206E+01 41208   0.546E+01    0.476E+01
DAV:  12    -0.670335215885E+03    0.58219E+01   -0.16450E+01 43856   0.350E+01    0.412E+01
DAV:  13    -0.670532900601E+03   -0.19768E+00   -0.58110E+00 45560   0.144E+01    0.375E+01
DAV:  14    -0.670613801142E+03   -0.80901E-01   -0.97310E-01 45608   0.736E+00    0.370E+01
DAV:  15    -0.669970900457E+03    0.64290E+00   -0.11026E+00 37128   0.149E+01    0.296E+01
DAV:  16    -0.670051415133E+03   -0.80515E-01   -0.61697E-01 41312   0.710E+00    0.226E+01
DAV:  17    -0.670030025862E+03    0.21389E-01   -0.17682E-01 44696   0.396E+00    0.215E+01
DAV:  18    -0.669879054495E+03    0.15097E+00   -0.75756E-02 42840   0.298E+00    0.194E+01
DAV:  19    -0.669772139500E+03    0.10691E+00   -0.92605E-02 43304   0.269E+00    0.175E+01
DAV:  20    -0.669788620831E+03   -0.16481E-01   -0.47935E-02 43480   0.201E+00    0.172E+01
DAV:  21    -0.669682226081E+03    0.10639E+00   -0.62167E-02 39872   0.387E+00    0.135E+01
DAV:  22    -0.669649496974E+03    0.32729E-01   -0.85148E-02 43592   0.228E+00    0.109E+01
DAV:  23    -0.669631527131E+03    0.17970E-01   -0.28963E-02 44696   0.154E+00    0.938E+00
DAV:  24    -0.669620253530E+03    0.11274E-01   -0.13444E-02 44568   0.106E+00    0.844E+00
DAV:  25    -0.669609957384E+03    0.10296E-01   -0.99397E-03 41608   0.106E+00    0.623E+00
DAV:  26    -0.669595315043E+03    0.14642E-01   -0.17101E-02 43400   0.161E+00    0.386E+00
DAV:  27    -0.669586290188E+03    0.90249E-02   -0.34802E-02 44272   0.183E+00    0.200E+00
DAV:  28    -0.669588519218E+03   -0.22290E-02   -0.23976E-02 45144   0.100E+00    0.180E+00
DAV:  29    -0.669588257676E+03    0.26154E-03   -0.23326E-03 40576   0.338E-01    0.167E+00
DAV:  30    -0.669588470000E+03   -0.21232E-03   -0.47915E-04 29984   0.196E-01    0.169E+00
DAV:  31    -0.669587176157E+03    0.12938E-02   -0.34826E-03 41096   0.723E-01    0.940E-01
DAV:  32    -0.669586998441E+03    0.17772E-03   -0.23884E-03 38248   0.434E-01    0.104E+00
DAV:  33    -0.669586765825E+03    0.23262E-03   -0.70275E-04 41520   0.271E-01    0.931E-01
DAV:  34    -0.669586658194E+03    0.10763E-03   -0.19917E-04 28680   0.145E-01    0.874E-01
DAV:  35    -0.669585947753E+03    0.71044E-03   -0.67526E-04 39696   0.386E-01    0.483E-01
DAV:  36    -0.669585652227E+03    0.29553E-03   -0.21238E-03 42408   0.517E-01    0.117E-01
DAV:  37    -0.669585779422E+03   -0.12719E-03   -0.12945E-03 37344   0.195E-01    0.106E-01
DAV:  38    -0.669585788140E+03   -0.87185E-05   -0.10877E-04 26376   0.856E-02    0.106E-01
DAV:  39    -0.669585787202E+03    0.93847E-06   -0.15481E-05 16592   0.645E-02
   1 F= -.66958579E+03 E0= -.66957956E+03  d E =-.124532E-01
```

Further known sources of error: the limited number of empty bands.
